# Photoelasticity: Na8Li7Ga7Cu8Br30, polymorph S4

The nominal charges in Na8Li7Ga7Cu8Br30 are Na +1, Li +1, Ga +1, Cu +1 and Br -1.

The modes are from r²SCAN+rVV10, and the response to a field from r²SCAN, in our DFT code.

A strain changes the refractive indices. The photoelastic tensor p is the slope of the inverse of ε∞ against the strain.

The relaxed cell was strained in each of the six ways, in both senses, with the atoms held at their fractional places. The stress in GPa, positive in tension, and the forces in eV/Å are from r²SCAN+rVV10 on a mesh of 4×3×3 k-points. ε∞ is from r²SCAN on a mesh of 3×3×2. That was only the starting mesh: at a gap of 1.70 eV our DFT code was left to choose the final one, which needn't settle ε∞ itself, and a finer start needn't end on a finer mesh. Shears are engineering strains, and tensors are listed as xx, yy, zz, yz, xz and xy. Our DFT code returned:

```
strain xx +1%
stress 0.5656 0.2290 0.2111 0.0026 -0.0076 0.0423
ε∞ 4.348500 4.360352 4.283185 -0.008853 0.033011 -0.015860
Li1 -0.00075 -0.00074 -0.00370
Li2 0.01098 -0.00300 0.00223
Li3 -0.00862 -0.00699 -0.00394
Li4 0.00680 0.00502 -0.00241
Li5 0.00805 -0.00047 -0.00313
Li6 -0.00380 -0.00881 -0.00340
Li7 0.00840 0.00008 0.00120
Na1 0.00073 -0.00253 0.00493
Na2 -0.00043 0.00516 -0.00207
Na3 0.00076 -0.00369 0.00178
Na4 0.00045 0.00608 0.00130
Na5 -0.00259 0.00199 -0.00708
Na6 -0.00408 0.00396 -0.00499
Na7 0.00814 0.00165 -0.00059
Na8 0.00100 0.00939 -0.00100
Cu1 0.00614 0.00930 -0.01689
Cu2 0.00332 -0.00843 0.04437
Cu3 -0.00317 -0.00435 0.02212
Cu4 -0.01356 0.01776 0.01971
Cu5 0.02917 -0.01382 0.03683
Cu6 -0.02263 -0.01826 -0.01877
Cu7 -0.01098 0.00829 0.02566
Cu8 -0.01513 0.01380 0.01193
Ga1 0.00807 0.01951 -0.01467
Ga2 0.00607 0.00181 0.00648
Ga3 0.01854 0.01120 -0.00444
Ga4 -0.00694 0.01782 -0.00939
Ga5 0.01233 -0.00312 -0.00365
Ga6 -0.02168 -0.01364 -0.00581
Ga7 -0.01806 -0.00658 0.00072
Br1 -0.01125 0.00298 0.00563
Br2 -0.04184 -0.00868 0.00583
Br3 0.01322 -0.00735 0.01507
Br4 -0.03648 0.01848 0.00734
Br5 0.01998 0.00608 0.01101
Br6 0.05384 0.00020 -0.00554
Br7 0.05351 -0.02143 -0.01226
Br8 -0.02765 0.01382 0.00287
Br9 0.02761 0.03246 -0.02182
Br10 0.00681 -0.00695 0.00661
Br11 0.00090 -0.00727 -0.00605
Br12 0.01162 0.00511 -0.00125
Br13 0.01297 0.01174 0.01603
Br14 0.02391 -0.00159 0.01771
Br15 -0.03761 -0.01100 0.01061
Br16 -0.04786 -0.00909 -0.03791
Br17 0.09860 0.01944 0.00213
Br18 -0.03103 -0.01429 -0.07250
Br19 0.00987 0.00590 0.00051
Br20 0.00360 0.01288 0.02068
Br21 -0.01206 -0.00154 0.00140
Br22 0.01954 0.00514 0.01199
Br23 -0.00870 -0.00653 -0.00465
Br24 -0.01411 -0.00203 0.00833
Br25 0.08473 -0.00997 -0.03234
Br26 -0.05229 -0.01052 -0.00202
Br27 -0.03788 -0.03106 0.00624
Br28 -0.05630 -0.02544 0.00654
Br29 -0.01593 0.00423 -0.02455
Br30 -0.00623 -0.00212 -0.00899

strain xx -1%
stress -0.6048 -0.2425 -0.2189 -0.0030 0.0131 -0.0509
ε∞ 4.384140 4.421759 4.332105 -0.004916 0.031294 -0.015177
Li1 0.00020 -0.00025 0.00271
Li2 -0.01151 0.00316 -0.00242
Li3 0.00862 0.00722 0.00534
Li4 -0.00644 -0.00410 0.00204
Li5 -0.00775 -0.00001 0.00218
Li6 0.00415 0.01060 0.00350
Li7 -0.00896 -0.00164 -0.00047
Na1 -0.00173 0.00199 -0.00506
Na2 0.00100 -0.00547 0.00214
Na3 -0.00131 0.00443 -0.00193
Na4 -0.00201 -0.00840 -0.00096
Na5 0.00174 -0.00210 0.00692
Na6 0.00578 -0.00251 0.00435
Na7 -0.00843 -0.00266 0.00062
Na8 -0.00209 -0.01033 0.00124
Cu1 -0.00834 -0.01212 0.01950
Cu2 -0.00090 0.00942 -0.04953
Cu3 0.00441 0.00238 -0.02346
Cu4 0.01887 -0.02156 -0.02259
Cu5 -0.03773 0.01403 -0.04140
Cu6 0.02287 0.02046 0.01943
Cu7 0.01207 -0.01008 -0.03008
Cu8 0.01993 -0.01555 -0.01360
Ga1 -0.00928 -0.02275 0.01322
Ga2 -0.00856 -0.00460 -0.00739
Ga3 -0.02828 -0.00807 0.00814
Ga4 0.00666 -0.02116 0.01415
Ga5 -0.01233 0.00502 0.00472
Ga6 0.02591 0.01475 0.00687
Ga7 0.02768 0.00975 -0.00254
Br1 0.01274 -0.00304 -0.00586
Br2 0.04342 0.00991 -0.00617
Br3 -0.01341 0.00821 -0.01694
Br4 0.04027 -0.01540 -0.00867
Br5 -0.01892 -0.01367 -0.01116
Br6 -0.05670 0.00123 0.00294
Br7 -0.05961 0.02459 0.01515
Br8 0.02979 -0.01598 -0.00148
Br9 -0.02683 -0.03271 0.02165
Br10 -0.00736 0.00738 -0.00587
Br11 -0.00165 0.00766 0.00552
Br12 -0.01174 -0.00555 0.00196
Br13 -0.01402 -0.01354 -0.01737
Br14 -0.02511 0.00162 -0.01644
Br15 0.04125 0.01548 -0.01202
Br16 0.04857 0.01012 0.04196
Br17 -0.11164 -0.02003 -0.00015
Br18 0.03602 0.01470 0.07777
Br19 -0.01054 -0.00765 -0.00093
Br20 -0.00120 -0.01321 -0.01921
Br21 0.01331 0.00310 -0.00103
Br22 -0.02117 -0.00569 -0.01569
Br23 0.00888 0.00711 0.00416
Br24 0.01526 0.00255 -0.00757
Br25 -0.09348 0.01203 0.03652
Br26 0.05358 0.01017 0.00192
Br27 0.03867 0.03337 -0.00698
Br28 0.06207 0.02818 -0.00702
Br29 0.01745 -0.00430 0.02622
Br30 0.00787 0.00356 0.00913

strain yy +1%
stress 0.2295 0.5482 0.2095 0.0106 -0.0112 -0.0081
ε∞ 4.336316 4.374226 4.280350 -0.008680 0.032818 -0.011853
Li1 -0.00455 0.00718 0.00464
Li2 0.01166 -0.01372 -0.00185
Li3 -0.00441 -0.00080 0.00065
Li4 0.00299 0.00888 0.00556
Li5 0.01036 -0.01085 -0.00533
Li6 -0.00252 -0.00403 0.00583
Li7 0.01094 -0.00852 -0.00016
Na1 -0.00686 -0.00709 0.00006
Na2 -0.00442 -0.00182 0.00302
Na3 0.00491 -0.00817 -0.00466
Na4 -0.00029 0.00656 0.00155
Na5 -0.00106 0.00219 0.00176
Na6 -0.00091 0.00034 -0.00626
Na7 0.00537 -0.00267 0.00160
Na8 0.01055 -0.00415 0.00310
Cu1 -0.00024 0.00284 0.00988
Cu2 -0.01808 -0.00204 -0.00038
Cu3 -0.02492 -0.02677 -0.00565
Cu4 0.00070 -0.03795 -0.02862
Cu5 -0.02096 -0.00212 -0.02282
Cu6 0.00004 0.02834 -0.01673
Cu7 0.02751 -0.00814 0.00058
Cu8 0.04603 -0.01062 -0.02007
Ga1 0.02040 0.02230 0.01575
Ga2 -0.00123 0.03678 0.00254
Ga3 0.01007 0.00051 -0.00246
Ga4 -0.01496 0.02893 0.00686
Ga5 0.03778 -0.05424 0.01661
Ga6 -0.01881 -0.00032 0.00719
Ga7 0.00692 -0.01183 -0.03238
Br1 0.00324 0.00388 -0.00470
Br2 -0.01566 0.01654 -0.01071
Br3 0.00183 -0.01841 0.00958
Br4 -0.01089 0.08848 0.00852
Br5 0.02174 -0.01107 0.02936
Br6 0.02543 -0.01574 -0.01732
Br7 0.00743 -0.01909 0.00171
Br8 -0.04585 0.06523 0.01071
Br9 0.00956 0.03178 -0.01496
Br10 -0.00415 0.00300 0.00134
Br11 -0.01076 0.00741 -0.01255
Br12 0.00235 0.00827 0.00219
Br13 0.02608 0.00528 0.01435
Br14 0.01421 0.00802 0.00748
Br15 -0.01867 -0.00403 0.00366
Br16 0.00187 -0.04032 0.01448
Br17 0.00533 0.06805 0.02474
Br18 0.00482 0.00871 0.00101
Br19 0.00966 -0.01604 -0.01634
Br20 0.00597 -0.00970 0.01183
Br21 0.00163 0.00468 -0.00133
Br22 -0.00083 -0.00423 -0.00277
Br23 0.00512 -0.00617 -0.02149
Br24 -0.00869 -0.00146 0.01431
Br25 -0.00731 -0.08298 0.01082
Br26 -0.03401 0.05143 0.01129
Br27 -0.05068 -0.04416 -0.00715
Br28 -0.02777 -0.00864 0.00669
Br29 0.00454 -0.00816 -0.01728
Br30 0.00243 -0.00957 0.00271

strain yy -1%
stress -0.2420 -0.5873 -0.2158 -0.0158 0.0151 0.0125
ε∞ 4.396498 4.407974 4.334788 -0.005147 0.031693 -0.018775
Li1 0.00454 -0.00865 -0.00590
Li2 -0.01295 0.01483 0.00205
Li3 0.00459 -0.00013 0.00039
Li4 -0.00243 -0.00750 -0.00592
Li5 -0.01120 0.01135 0.00505
Li6 0.00299 0.00447 -0.00627
Li7 -0.01253 0.00823 0.00136
Na1 0.00715 0.00727 0.00025
Na2 0.00526 0.00198 -0.00307
Na3 -0.00573 0.00977 0.00487
Na4 0.00034 -0.00753 -0.00199
Na5 0.00020 -0.00185 -0.00201
Na6 0.00118 0.00093 0.00529
Na7 -0.00588 0.00280 -0.00106
Na8 -0.01291 0.00531 -0.00283
Cu1 0.00157 -0.00388 -0.00983
Cu2 0.02077 0.00203 -0.00100
Cu3 0.02793 0.02732 0.00698
Cu4 -0.00128 0.04443 0.03389
Cu5 0.02218 0.00110 0.02586
Cu6 -0.00446 -0.03566 0.01812
Cu7 -0.03158 0.01243 -0.00124
Cu8 -0.05244 0.01445 0.02321
Ga1 -0.02020 -0.02375 -0.02055
Ga2 0.00045 -0.04156 -0.00253
Ga3 -0.01768 0.00494 0.00604
Ga4 0.01851 -0.03243 -0.00299
Ga5 -0.04074 0.06268 -0.01577
Ga6 0.02148 -0.00017 -0.00862
Ga7 -0.00732 0.01793 0.03610
Br1 -0.00278 -0.00439 0.00502
Br2 0.01469 -0.01814 0.01088
Br3 -0.00238 0.02031 -0.01110
Br4 0.01283 -0.09631 -0.01099
Br5 -0.01938 0.00413 -0.03152
Br6 -0.02692 0.01989 0.01619
Br7 -0.00694 0.01850 -0.00086
Br8 0.05120 -0.07345 -0.00995
Br9 -0.00763 -0.03203 0.01340
Br10 0.00407 -0.00365 -0.00091
Br11 0.01154 -0.00815 0.01124
Br12 -0.00169 -0.00865 -0.00164
Br13 -0.02954 -0.00583 -0.01543
Br14 -0.01452 -0.00848 -0.00689
Br15 0.02108 0.00667 -0.00496
Br16 -0.00314 0.04225 -0.01625
Br17 -0.00513 -0.07301 -0.02715
Br18 -0.00678 -0.01107 -0.00427
Br19 -0.01077 0.01617 0.01733
Br20 -0.00546 0.01032 -0.00950
Br21 -0.00181 -0.00444 0.00216
Br22 0.00067 0.00502 -0.00070
Br23 -0.00552 0.00670 0.02147
Br24 0.00963 0.00057 -0.01335
Br25 0.01212 0.09312 -0.01284
Br26 0.03480 -0.05964 -0.01415
Br27 0.05614 0.04647 0.00794
Br28 0.02923 0.00703 -0.00672
Br29 -0.00465 0.00893 0.01891
Br30 -0.00277 0.01008 -0.00327

strain zz +1%
stress 0.2114 0.2081 0.5923 -0.0219 0.0392 0.0044
ε∞ 4.345113 4.363121 4.289081 -0.008756 0.033583 -0.012272
Li1 -0.00431 0.00623 -0.00918
Li2 -0.00501 -0.00073 0.00700
Li3 -0.00239 0.00892 -0.01017
Li4 -0.00181 -0.00346 0.00279
Li5 -0.00793 0.00650 -0.01428
Li6 -0.00498 0.00829 -0.02030
Li7 -0.00705 0.00100 -0.00971
Na1 0.00138 0.00810 0.00006
Na2 0.00201 0.00019 -0.01049
Na3 -0.00602 0.00428 0.00856
Na4 -0.00405 0.00169 -0.00884
Na5 -0.00459 -0.00468 -0.00472
Na6 0.00814 0.00291 -0.00600
Na7 -0.00454 0.00221 -0.00015
Na8 -0.00847 -0.00193 0.00857
Cu1 -0.00725 -0.02581 0.00280
Cu2 0.00330 0.00073 -0.04449
Cu3 0.00784 -0.01207 -0.00346
Cu4 0.02553 0.00847 0.00744
Cu5 -0.01261 -0.00418 -0.01467
Cu6 -0.00024 -0.00899 -0.00277
Cu7 -0.03687 0.00449 -0.02185
Cu8 0.00075 -0.00188 -0.00718
Ga1 -0.02589 -0.01368 -0.01197
Ga2 -0.00232 0.01429 0.00321
Ga3 -0.01050 0.01092 -0.02853
Ga4 -0.00569 -0.02265 -0.02313
Ga5 -0.02020 -0.00064 -0.01400
Ga6 -0.00334 0.01123 0.01799
Ga7 0.00082 -0.00279 0.00313
Br1 -0.00127 -0.00037 -0.00507
Br2 -0.02850 -0.00418 -0.05152
Br3 0.01029 0.00260 0.05663
Br4 0.00786 0.01879 -0.01158
Br5 0.01400 -0.02429 0.03784
Br6 -0.01023 0.03461 -0.07702
Br7 0.01552 -0.00252 0.01483
Br8 -0.00407 0.00481 0.02383
Br9 0.02482 0.02131 -0.00150
Br10 0.00013 -0.00155 0.01743
Br11 0.00222 -0.00032 -0.03504
Br12 0.00412 0.00240 0.00215
Br13 0.01157 0.02163 0.01031
Br14 0.01720 -0.00461 0.05568
Br15 -0.01042 -0.00076 -0.00147
Br16 -0.02803 -0.02108 -0.01255
Br17 0.02476 0.02574 0.00984
Br18 0.00537 -0.01940 -0.03537
Br19 -0.00292 -0.01119 0.00807
Br20 0.03668 0.02503 0.06870
Br21 0.02092 -0.00943 0.01469
Br22 0.01066 -0.00389 0.03573
Br23 0.01185 -0.01156 -0.03214
Br24 0.00562 -0.00751 0.10609
Br25 0.00285 -0.02473 -0.00878
Br26 -0.01153 0.00468 0.02760
Br27 0.00014 -0.00881 -0.01093
Br28 0.00993 -0.00640 0.02946
Br29 0.00002 0.01756 -0.05044
Br30 -0.00325 -0.01353 0.01890

strain zz -1%
stress -0.2187 -0.2174 -0.6481 0.0278 -0.0471 -0.0039
ε∞ 4.387463 4.418791 4.325476 -0.004866 0.030797 -0.018605
Li1 0.00428 -0.00732 0.00859
Li2 0.00534 0.00094 -0.00925
Li3 0.00213 -0.01004 0.01372
Li4 0.00228 0.00507 -0.00306
Li5 0.00879 -0.00740 0.01627
Li6 0.00573 -0.00852 0.02362
Li7 0.00703 -0.00278 0.01085
Na1 -0.00146 -0.00894 0.00070
Na2 -0.00120 0.00029 0.01185
Na3 0.00586 -0.00354 -0.00995
Na4 0.00398 -0.00283 0.00890
Na5 0.00441 0.00482 0.00500
Na6 -0.00795 -0.00219 0.00495
Na7 0.00462 -0.00283 0.00120
Na8 0.00763 0.00169 -0.01007
Cu1 0.00964 0.03209 -0.00340
Cu2 -0.00390 -0.00022 0.05513
Cu3 -0.00847 0.01204 0.00598
Cu4 -0.02930 -0.01158 -0.00650
Cu5 0.01383 0.00353 0.01712
Cu6 -0.00415 0.01009 0.00136
Cu7 0.04207 -0.00563 0.02743
Cu8 -0.00032 0.00191 0.00789
Ga1 0.02713 0.01508 0.00540
Ga2 0.00118 -0.01715 -0.00396
Ga3 0.00450 -0.00793 0.03720
Ga4 0.00988 0.02409 0.03312
Ga5 0.02264 0.00354 0.01096
Ga6 0.00534 -0.01245 -0.02025
Ga7 0.00079 0.00613 -0.00733
Br1 0.00204 0.00033 0.00570
Br2 0.02924 0.00246 0.05967
Br3 -0.01201 -0.00306 -0.06680
Br4 -0.00691 -0.01735 0.01282
Br5 -0.01183 0.01952 -0.03822
Br6 0.01347 -0.03745 0.08430
Br7 -0.01510 0.00199 -0.01643
Br8 0.00481 -0.00623 -0.02505
Br9 -0.02527 -0.02049 -0.00250
Br10 0.00000 0.00129 -0.01888
Br11 -0.00292 -0.00034 0.04074
Br12 -0.00355 -0.00247 -0.00155
Br13 -0.01341 -0.02508 -0.01006
Br14 -0.01891 0.00559 -0.06033
Br15 0.01255 0.00352 0.00252
Br16 0.03140 0.02212 0.01145
Br17 -0.02614 -0.02409 -0.00829
Br18 -0.00771 0.02015 0.03286
Br19 0.00280 0.01063 -0.00936
Br20 -0.04077 -0.02736 -0.07328
Br21 -0.02350 0.01187 -0.01670
Br22 -0.01175 0.00391 -0.04496
Br23 -0.01105 0.01132 0.03477
Br24 -0.00690 0.00823 -0.11872
Br25 -0.00084 0.02601 0.00944
Br26 0.00897 -0.00726 -0.03069
Br27 -0.00113 0.00948 0.01205
Br28 -0.01165 0.00724 -0.03188
Br29 0.00059 -0.01991 0.05694
Br30 0.00318 0.01549 -0.02306

strain yz +2%
stress 0.0009 0.0186 -0.0614 0.3599 0.0063 -0.0211
ε∞ 4.364113 4.387508 4.306054 -0.003551 0.035385 -0.011961
Li1 -0.00768 0.00619 0.00508
Li2 0.01075 -0.00970 0.00400
Li3 0.00561 -0.00112 0.01139
Li4 0.00572 0.00447 0.00176
Li5 0.00716 -0.00463 0.01092
Li6 0.00274 0.00317 0.01627
Li7 0.00406 -0.00802 -0.00379
Na1 -0.00056 -0.00184 0.01997
Na2 -0.00787 0.00804 -0.00703
Na3 0.00956 -0.00371 -0.00197
Na4 0.00108 0.00420 0.00374
Na5 -0.00205 0.00462 0.00148
Na6 -0.00121 -0.01124 0.00379
Na7 0.00408 0.00002 0.00426
Na8 -0.00334 -0.00371 -0.00208
Cu1 -0.05775 0.02039 -0.10720
Cu2 -0.00636 -0.00371 -0.00234
Cu3 -0.05216 -0.00567 -0.03099
Cu4 0.01499 -0.03607 0.04162
Cu5 0.07269 -0.03800 -0.01789
Cu6 -0.00278 -0.02324 -0.06268
Cu7 0.02520 0.00358 0.01327
Cu8 0.01033 -0.03389 -0.00846
Ga1 -0.03036 0.00540 -0.02388
Ga2 0.00162 -0.00032 0.01518
Ga3 -0.02914 0.00600 0.03905
Ga4 0.03280 0.04850 -0.06733
Ga5 0.02749 -0.01109 0.02177
Ga6 -0.00696 0.02296 0.03038
Ga7 -0.01564 -0.09316 0.02745
Br1 -0.00221 -0.01051 0.00211
Br2 0.01723 -0.02560 0.00698
Br3 0.00928 0.02423 0.01510
Br4 -0.01642 0.02355 0.02439
Br5 -0.02038 0.03823 -0.03400
Br6 0.03936 -0.05461 0.06371
Br7 -0.00625 0.00344 -0.01662
Br8 -0.00348 0.02798 0.00684
Br9 -0.05277 -0.02653 0.04416
Br10 -0.00766 0.01589 0.00225
Br11 -0.00660 -0.01131 -0.00992
Br12 -0.00425 0.00146 0.00786
Br13 0.03694 0.02247 0.03647
Br14 -0.00038 0.00270 -0.00733
Br15 -0.01734 -0.01489 -0.01387
Br16 0.02531 0.01588 -0.03558
Br17 -0.00926 0.04721 0.03572
Br18 -0.02371 0.01157 -0.04400
Br19 0.00136 -0.01321 -0.01457
Br20 0.03038 0.01875 0.05020
Br21 -0.00244 0.00125 -0.01846
Br22 -0.00613 -0.00460 -0.01030
Br23 0.00852 -0.02966 -0.00023
Br24 0.00324 0.01035 -0.01436
Br25 0.01386 0.04246 -0.00854
Br26 -0.02295 0.02451 0.02669
Br27 0.00231 -0.00821 -0.00171
Br28 0.00381 0.02476 -0.01909
Br29 0.00599 -0.01518 0.00622
Br30 -0.00738 0.00924 -0.01582

strain yz -2%
stress -0.0104 -0.0339 0.0377 -0.3552 -0.0025 0.0272
ε∞ 4.368964 4.394684 4.309678 -0.010066 0.029111 -0.018720
Li1 0.00770 -0.00733 -0.00523
Li2 -0.01123 0.01017 -0.00429
Li3 -0.00598 0.00012 -0.00981
Li4 -0.00515 -0.00291 -0.00242
Li5 -0.00688 0.00410 -0.01178
Li6 -0.00169 -0.00378 -0.01603
Li7 -0.00437 0.00654 0.00541
Na1 0.00256 -0.00113 -0.01786
Na2 0.00806 -0.00750 0.00587
Na3 -0.01003 0.00460 0.00173
Na4 -0.00145 -0.00481 -0.00294
Na5 0.00139 -0.00451 -0.00212
Na6 0.00051 0.01326 -0.00453
Na7 -0.00381 -0.00036 -0.00464
Na8 0.00253 0.00325 0.00234
Cu1 0.05795 -0.01996 0.10313
Cu2 0.00688 0.00298 0.00175
Cu3 0.05456 0.00988 0.03368
Cu4 -0.01879 0.03935 -0.03639
Cu5 -0.06856 0.03667 0.02679
Cu6 -0.00402 0.02442 0.06313
Cu7 -0.02522 -0.00348 -0.01291
Cu8 -0.00934 0.03619 0.00866
Ga1 0.03258 -0.00632 0.02008
Ga2 -0.00035 -0.00641 -0.01351
Ga3 0.02456 -0.00503 -0.03859
Ga4 -0.02848 -0.04571 0.06487
Ga5 -0.02491 0.01352 -0.02035
Ga6 0.00935 -0.02405 -0.03668
Ga7 0.01606 0.09285 -0.02022
Br1 0.00236 0.01088 -0.00216
Br2 -0.01757 0.02561 -0.00296
Br3 -0.00966 -0.02352 -0.01771
Br4 0.01759 -0.02391 -0.02241
Br5 0.01964 -0.03610 0.02739
Br6 -0.03866 0.05505 -0.05855
Br7 0.00566 -0.00425 0.01619
Br8 0.00561 -0.03114 -0.00751
Br9 0.05086 0.02454 -0.04290
Br10 0.00751 -0.01664 -0.00164
Br11 0.00669 0.01026 0.01035
Br12 0.00495 -0.00014 -0.00851
Br13 -0.04257 -0.02755 -0.03877
Br14 0.00061 -0.00350 0.00936
Br15 0.01906 0.01759 0.01431
Br16 -0.02528 -0.01419 0.03262
Br17 0.00739 -0.05257 -0.03973
Br18 0.02482 -0.00858 0.04159
Br19 -0.00138 0.01505 0.01395
Br20 -0.03106 -0.01912 -0.05135
Br21 0.00128 0.00135 0.01837
Br22 0.00535 0.00464 0.00763
Br23 -0.00933 0.03129 0.00228
Br24 -0.00349 -0.01032 0.01549
Br25 -0.01361 -0.04084 0.00820
Br26 0.02348 -0.03216 -0.03059
Br27 -0.00337 0.00881 0.00232
Br28 -0.00126 -0.02400 0.01738
Br29 -0.00682 0.01421 -0.00421
Br30 0.00677 -0.00535 0.01441

strain xz +2%
stress -0.0311 -0.0309 0.0753 0.0053 0.3702 0.0018
ε∞ 4.372883 4.393506 4.308634 -0.002813 0.041121 -0.015387
Li1 0.00144 -0.00573 0.00075
Li2 -0.00986 0.00849 -0.00171
Li3 -0.00124 0.00543 -0.00604
Li4 0.00020 0.00020 -0.00543
Li5 -0.00665 0.00955 -0.01329
Li6 -0.00662 0.00484 -0.00870
Li7 -0.00365 0.00120 -0.00367
Na1 0.01991 0.00528 -0.01161
Na2 0.00188 -0.00811 0.00243
Na3 -0.00301 0.01304 -0.00634
Na4 -0.00778 0.00029 -0.00804
Na5 -0.00406 -0.00274 -0.00690
Na6 -0.01215 0.00006 0.01229
Na7 0.00062 0.00252 -0.00510
Na8 0.00034 -0.00640 -0.00381
Cu1 -0.03116 -0.03446 -0.02906
Cu2 0.06840 0.00215 0.04751
Cu3 0.02543 -0.03458 0.04435
Cu4 0.06632 0.00406 0.07496
Cu5 0.07648 0.05779 -0.04262
Cu6 -0.01514 0.00105 0.01416
Cu7 0.06798 0.02205 -0.07216
Cu8 0.02889 0.00886 0.00637
Ga1 -0.05767 -0.03267 -0.06986
Ga2 0.01461 0.00105 -0.01389
Ga3 -0.00083 -0.03008 -0.01895
Ga4 -0.01393 0.02571 -0.04341
Ga5 -0.04679 0.02922 -0.05376
Ga6 -0.02071 -0.01682 -0.00552
Ga7 -0.01245 -0.01240 0.00600
Br1 0.00342 0.00116 -0.01384
Br2 -0.01008 0.00967 -0.01985
Br3 0.02406 0.00495 0.03770
Br4 0.02587 -0.02264 -0.00137
Br5 0.01558 -0.02879 0.01767
Br6 0.00704 0.02893 -0.01247
Br7 -0.01330 0.01542 0.02557
Br8 0.02167 -0.01576 -0.00808
Br9 -0.03259 -0.05473 0.05468
Br10 0.00847 -0.00941 0.00426
Br11 -0.02229 -0.00647 0.00493
Br12 0.00190 -0.00201 0.00535
Br13 0.02844 0.04385 0.01736
Br14 0.00588 -0.01011 0.02845
Br15 0.00224 0.00919 -0.03572
Br16 -0.06542 0.02122 -0.07389
Br17 -0.00325 -0.02028 0.05059
Br18 -0.12403 -0.00867 0.02509
Br19 0.00026 0.00483 -0.00673
Br20 0.02348 0.02195 0.07240
Br21 0.00400 -0.01235 0.03727
Br22 0.00368 -0.00219 0.02043
Br23 -0.00667 0.00429 0.00278
Br24 0.00388 0.00237 -0.00796
Br25 -0.06127 0.00723 0.01212
Br26 -0.00159 -0.02297 -0.02095
Br27 0.02502 -0.00065 -0.00467
Br28 0.03681 0.01425 0.01346
Br29 -0.01123 0.00710 -0.00887
Br30 -0.00874 0.00174 0.00537

strain xz -2%
stress 0.0099 0.0216 -0.0969 -0.0034 -0.3803 -0.0030
ε∞ 4.360523 4.388631 4.306915 -0.010892 0.023498 -0.015156
Li1 -0.00181 0.00479 -0.00138
Li2 0.01015 -0.00833 0.00217
Li3 0.00034 -0.00584 0.00720
Li4 0.00008 0.00127 0.00455
Li5 0.00693 -0.00947 0.01309
Li6 0.00702 -0.00443 0.00889
Li7 0.00358 -0.00256 0.00459
Na1 -0.01898 -0.00597 0.01124
Na2 -0.00102 0.00809 -0.00222
Na3 0.00380 -0.01226 0.00739
Na4 0.00779 -0.00211 0.00988
Na5 0.00396 0.00219 0.00760
Na6 0.01116 0.00099 -0.01346
Na7 -0.00036 -0.00267 0.00524
Na8 -0.00087 0.00551 0.00428
Cu1 0.03347 0.03609 0.03617
Cu2 -0.07492 -0.00050 -0.05827
Cu3 -0.02928 0.03377 -0.04413
Cu4 -0.07401 -0.00891 -0.08214
Cu5 -0.07582 -0.05552 0.04242
Cu6 0.01171 0.00309 -0.01448
Cu7 -0.05806 -0.02332 0.06882
Cu8 -0.02610 -0.00842 -0.00714
Ga1 0.06543 0.03497 0.07345
Ga2 -0.01543 -0.00390 0.01312
Ga3 -0.00400 0.03210 0.02133
Ga4 0.01564 -0.02577 0.04564
Ga5 0.05430 -0.02878 0.06079
Ga6 0.02597 0.01807 0.00302
Ga7 0.01522 0.01646 -0.00648
Br1 -0.00289 -0.00044 0.01413
Br2 0.01245 -0.00960 0.02181
Br3 -0.02503 -0.00505 -0.04188
Br4 -0.02311 0.02377 0.00311
Br5 -0.01269 0.02515 -0.01740
Br6 -0.00863 -0.02967 0.01308
Br7 0.01113 -0.01594 -0.02541
Br8 -0.02123 0.01247 0.00741
Br9 0.02846 0.05121 -0.05231
Br10 -0.00921 0.00897 -0.00372
Br11 0.02299 0.00555 -0.00509
Br12 -0.00156 0.00184 -0.00581
Br13 -0.03283 -0.04847 -0.02149
Br14 -0.00665 0.01033 -0.03242
Br15 0.00217 -0.00569 0.03492
Br16 0.07516 -0.02111 0.08369
Br17 -0.00070 0.02159 -0.05007
Br18 0.11498 0.00853 -0.02032
Br19 -0.00181 -0.00468 0.00621
Br20 -0.02745 -0.02324 -0.07671
Br21 -0.00572 0.01433 -0.03655
Br22 -0.00371 0.00120 -0.02405
Br23 0.00647 -0.00503 -0.00238
Br24 -0.00357 -0.00126 0.00906
Br25 0.05753 -0.00503 -0.01253
Br26 0.00071 0.02174 0.01997
Br27 -0.02508 0.00103 0.00423
Br28 -0.03681 -0.01337 -0.01360
Br29 0.01185 -0.00745 0.00913
Br30 0.00887 -0.00030 -0.00619

strain xy +2%
stress 0.0752 -0.0410 0.0027 -0.0239 0.0054 0.4144
ε∞ 4.365535 4.402476 4.312138 -0.004930 0.031005 -0.016197
Li1 0.00541 -0.00533 -0.00864
Li2 -0.01007 0.02486 0.00472
Li3 -0.01521 -0.00923 0.00015
Li4 0.00421 0.00182 -0.00796
Li5 -0.00510 0.02283 0.01241
Li6 -0.01779 -0.00550 -0.00034
Li7 -0.00449 0.01782 0.01195
Na1 -0.00014 -0.00725 -0.00079
Na2 0.01510 -0.00818 -0.00269
Na3 -0.01035 0.00318 0.00954
Na4 0.01418 0.00058 0.00491
Na5 0.00572 0.00420 -0.00849
Na6 0.00823 0.01301 0.00166
Na7 0.00904 0.00472 0.00263
Na8 0.01875 0.01609 -0.00852
Cu1 0.02295 0.00335 -0.05461
Cu2 -0.02050 -0.02076 -0.01462
Cu3 0.01733 -0.03919 -0.05461
Cu4 0.03369 0.00252 0.00863
Cu5 -0.02167 -0.05301 0.07615
Cu6 -0.05454 -0.00029 -0.00257
Cu7 0.02648 0.05294 0.01484
Cu8 0.03569 0.09002 0.00899
Ga1 0.03977 0.02461 -0.02761
Ga2 0.01481 -0.00828 0.00026
Ga3 0.01609 0.01758 -0.02784
Ga4 -0.01015 -0.03621 0.02806
Ga5 -0.02109 0.05908 0.02347
Ga6 0.00049 -0.04659 -0.01309
Ga7 0.01156 0.04995 -0.00205
Br1 0.00426 0.00331 0.00063
Br2 -0.01244 -0.02879 0.02051
Br3 -0.01534 0.00499 0.01095
Br4 0.01344 -0.02678 -0.02970
Br5 0.00488 0.03324 -0.03499
Br6 0.01383 0.02500 0.03516
Br7 -0.04332 0.02131 0.00734
Br8 0.04436 -0.09221 -0.00329
Br9 0.06213 0.01455 -0.05544
Br10 -0.01580 -0.00411 -0.01046
Br11 -0.00428 -0.02957 -0.00415
Br12 0.01521 0.00898 -0.00110
Br13 0.00763 0.05009 0.04496
Br14 -0.00297 0.02720 0.00064
Br15 -0.02880 -0.02415 0.00443
Br16 -0.02260 0.00723 0.01157
Br17 0.02568 0.01515 -0.01083
Br18 -0.02638 0.02225 -0.00909
Br19 0.01090 0.01066 0.00643
Br20 0.01587 0.00664 0.02647
Br21 -0.00517 -0.00393 -0.00694
Br22 0.01447 -0.00350 0.00022
Br23 0.00274 0.00482 0.01316
Br24 -0.01003 -0.01738 0.00711
Br25 -0.04091 0.01183 0.00193
Br26 -0.01192 -0.07318 -0.01969
Br27 -0.04432 -0.09785 0.00422
Br28 -0.05170 -0.05259 0.00171
Br29 0.00210 -0.00122 0.01247
Br30 -0.00992 0.01875 0.00181

strain xy -2%
stress -0.1115 0.0004 -0.0139 0.0245 0.0008 -0.4189
ε∞ 4.366700 4.379070 4.303170 -0.009148 0.033619 -0.014408
Li1 -0.00566 0.00331 0.00737
Li2 0.00780 -0.02308 -0.00423
Li3 0.01650 0.01071 0.00094
Li4 -0.00402 -0.00234 0.00749
Li5 0.00311 -0.02241 -0.01331
Li6 0.01875 0.00825 -0.00018
Li7 0.00222 -0.01833 -0.01102
Na1 -0.00041 0.00892 -0.00057
Na2 -0.01411 0.00748 0.00229
Na3 0.00943 -0.00169 -0.01001
Na4 -0.01522 -0.00280 -0.00513
Na5 -0.00640 -0.00464 0.00814
Na6 -0.00846 -0.01175 -0.00142
Na7 -0.01040 -0.00597 -0.00303
Na8 -0.02016 -0.01946 0.00832
Cu1 -0.02457 -0.00788 0.05565
Cu2 0.02355 0.02382 0.01311
Cu3 -0.00943 0.03772 0.05846
Cu4 -0.02966 -0.00272 -0.00826
Cu5 0.02604 0.05365 -0.07629
Cu6 0.05856 0.00422 0.00080
Cu7 -0.03418 -0.05340 -0.01651
Cu8 -0.04051 -0.09794 -0.00769
Ga1 -0.04718 -0.02933 0.02342
Ga2 -0.01689 0.00387 -0.00209
Ga3 -0.02753 -0.01149 0.03169
Ga4 0.01112 0.03139 -0.02228
Ga5 0.01587 -0.05077 -0.02391
Ga6 0.00305 0.04461 0.01404
Ga7 -0.01527 -0.05220 0.00254
Br1 -0.00405 -0.00332 -0.00021
Br2 0.01511 0.02750 -0.02097
Br3 0.01558 -0.00267 -0.01386
Br4 -0.01169 0.02455 0.02907
Br5 -0.00349 -0.04060 0.03429
Br6 -0.01765 -0.01980 -0.03626
Br7 0.04289 -0.01972 -0.00578
Br8 -0.03826 0.08426 0.00326
Br9 -0.06087 -0.01663 0.05623
Br10 0.01618 0.00384 0.00999
Br11 0.00598 0.02791 0.00355
Br12 -0.01583 -0.01035 0.00265
Br13 -0.01173 -0.05359 -0.04889
Br14 0.00094 -0.02732 0.00003
Br15 0.03611 0.02886 -0.00676
Br16 0.02062 -0.00556 -0.01035
Br17 -0.02972 -0.01526 0.01232
Br18 0.02460 -0.02243 0.00676
Br19 -0.01308 -0.01075 -0.00509
Br20 -0.01571 -0.00429 -0.02374
Br21 0.00606 0.00564 0.00898
Br22 -0.01628 0.00204 -0.00378
Br23 -0.00140 -0.00246 -0.01271
Br24 0.01041 0.02003 -0.00683
Br25 0.04236 -0.00644 -0.00198
Br26 0.01758 0.07085 0.02024
Br27 0.05119 0.10520 -0.00436
Br28 0.05910 0.05534 -0.00250
Br29 -0.00191 0.00170 -0.00981
Br30 0.01104 -0.01626 -0.00181
```

For the strain xx, ε∞ xx has the slope (4.348500 − 4.384140)/0.02 = -1.7820. The slope of the inverse is −ε∞⁻¹ (slope) ε∞⁻¹. Here and for the indices, ε∞ is the unstrained one of the permittivity's run, from a mesh of 3×3×2, whose xx, yy, zz, yz, xz and xy are 4.3666, 4.3907, 4.3046, -0.0056, 0.0322, -0.0151. With the light's pairs xx, yy, zz, yz, xz and xy as rows and the strains as columns, and averaged over the symmetry, p with the atoms held is:

```
 0.094   0.158   0.111   0.006  -0.016   0.001
 0.159   0.087   0.144   0.009  -0.006  -0.030
 0.132   0.147   0.098   0.005  -0.002  -0.012
 0.011   0.010   0.011  -0.009  -0.011  -0.006
-0.006  -0.005  -0.009  -0.008  -0.023   0.004
 0.003  -0.017  -0.016  -0.009   0.000   0.002
```

The strain's forces shift the atoms by the inverse of the force constants times those forces, and the Raman tensors turn the shifts into a further change of ε∞, 4π/V times their product. That adds:

```
 0.093   0.101   0.048   0.005   0.011   0.034
 0.065   0.056   0.036  -0.013  -0.012   0.016
 0.050   0.063   0.072   0.001   0.021   0.016
-0.024  -0.026   0.000  -0.002  -0.004   0.002
-0.024   0.003   0.000  -0.001   0.001  -0.008
 0.016   0.006   0.026   0.006   0.006   0.010
```

So the whole tensor is:

```
 0.186   0.259   0.159   0.011  -0.004   0.035
 0.225   0.143   0.181  -0.004  -0.019  -0.014
 0.182   0.210   0.171   0.006   0.019   0.004
-0.013  -0.016   0.011  -0.011  -0.015  -0.003
-0.030  -0.003  -0.009  -0.010  -0.022  -0.005
 0.018  -0.011   0.010  -0.003   0.006   0.012
```

The strain xx was repeated from a mesh of 4×4×3, which returned these values of ε∞ for its two senses:

```
4.347978 4.359662 4.282013 -0.008632 0.032869 -0.016062
4.383626 4.421043 4.330800 -0.004677 0.031145 -0.015416
```

Its largest entry is p₁₂ = 0.259. The tests of the frequencies move the ions' part by up to 0.0006, and the Raman tensors' error by up to 0.0014. That repeat moves its column by up to 0.0004. In quadrature, and rounded up, that is ±0.002. The cutoff and the size of the strains weren't tested.

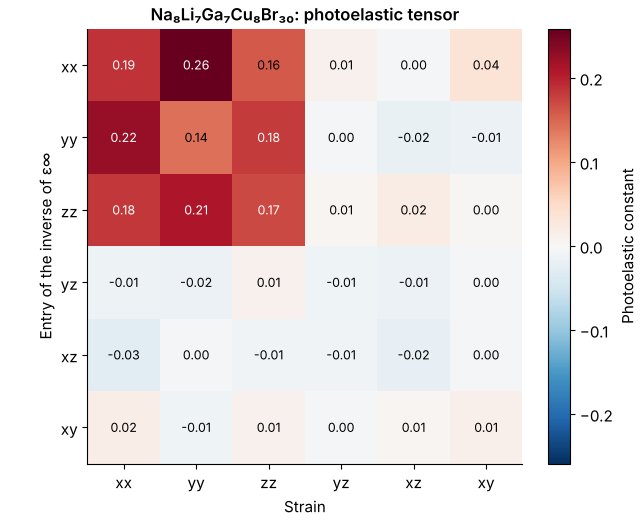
The photoelastic constants of polymorph S4 of Na8Li7Ga7Cu8Br30, with the atoms free: the change of each entry of the inverse of ε∞ for each strain.

The same stresses and forces give the elastic constants in GPa, with the atoms free:

```
34.1  14.1  17.3  -0.9  -1.5   1.1
14.1  33.5  17.9  -0.7  -0.6  -1.5
17.3  17.9  39.8  -1.0   0.8   0.7
-0.9  -0.7  -1.0  10.5  -0.5  -0.3
-1.5  -0.6   0.8  -0.5  10.9  -0.2
 1.1  -1.5   0.7  -0.3  -0.2  10.1
```

Their inverse gives the strains for a pressure of 1 GPa as -1.7383, -1.7460, -0.9759, -0.3662, -0.2796, -0.0157%. Through p, ε∞ then changes by 0.17809, 0.15623 and 0.15868 along x, y and z, and over 2n that is 0.04261, 0.03728 and 0.03824 in the index for each GPa.

Sound bends light in proportion to n⁶p²/ρv³. The density ρ is 4138 kg/m³, and the speed v of a compression along each axis, taken as √(C/ρ) with that axis's own constant, is 2871, 2846 and 3100 m/s. With the light's polarisation as rows and the sound's direction as columns, the figures in 10⁻¹⁵ s³/kg are:

```
29.54  58.49  17.18
43.65  18.27  22.40
27.01  36.88  18.88
```

That leaves out the coupling to shear waves along an axis of low symmetry.

The error bars are numerical, and rounded up. They leave out the functional's own error, which is usually the larger, and all effects of temperature.

These are this log's own runs. The modes and the unstrained crystal's tensors are from those of the earlier logs, whose wall times name their builds.

```
Our DFT code, r²SCAN+rVV10, the stress and forces of a strained cell: 60 atoms (P1 at rest), 4×3×3 k-points, 500 eV, 58 s (median of 12 runs) on one NVIDIA H100 GPU
Our DFT code, r²SCAN, ε∞ of a strained cell: 60 atoms (P1 at rest), 3×3×2 k-points, 500 eV, 12.5 min (median of 12 runs) on one NVIDIA H100 GPU; the unmoved cell's ε∞ took 8 s, but in a newer build
Our DFT code, r²SCAN, ε∞ of a strained cell, from a finer mesh: 60 atoms (P1 at rest), 4×4×3 k-points, 500 eV, 15.3 min (median of 2 runs) on one NVIDIA H100 GPU
```
